# The search for the structures of Mn2Zn3Cu2Ni2Cl18

The nominal charges in Mn2Zn3Cu2Ni2Cl18 are Mn +2, Zn +2, Cu +2, Ni +2 and Cl -1. A search relaxed 32732 starts, in cells of up to 54 atoms, and found 3988 distinct states, numbered from the lowest. These energies come from a learned interatomic potential, not from DFT, and are for static structures at zero pressure. They are in meV per atom above the lowest state. A structure is given by its space group, its conventional cell in Å and degrees, and one atom of each site, with its Wyckoff position and fractional coordinates. Wave vectors and meshes refer to the primitive cell that was calculated, which isn't always the one printed. An atom's neighbours are those within 1.2 times the distance of its nearest, with each distance scaled by the two atoms' covalent radii, and any within the sum of those radii.

## The course of the search

Of the states, 2521 lie within 5 meV/atom of the lowest, 2863 within 10, 2908 within 25, 3360 within 50 and 3817 within 100. After the first search, 3 more lineages each began from starts of their own, and then all were merged. Before the merger the first search ended at +0.2 meV/atom, and the others at 0.0, +0.8 and +1.5. No start reached the lowest state directly: it came from changing or reordering another. Within 50 meV/atom of it, starts reached 3327 states, 2742 of them only once and 107 twice. By the Chao1 estimate about 34795 more in that range were missed.

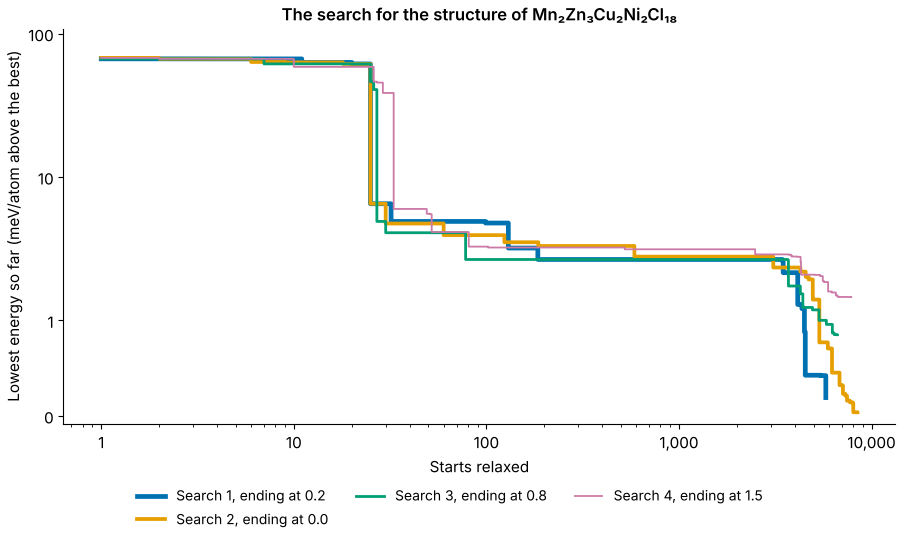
The lowest energy against the number of starts in 4 independent searches, which ended at 0.2, 0.0, 0.8 and 1.5 meV/atom above the lowest state. The first search's last step came from reordering its atoms. They were then merged, and 3,960 more starts, not shown, found nothing lower. The energy axis is linear up to 1 meV/atom and logarithmic above.

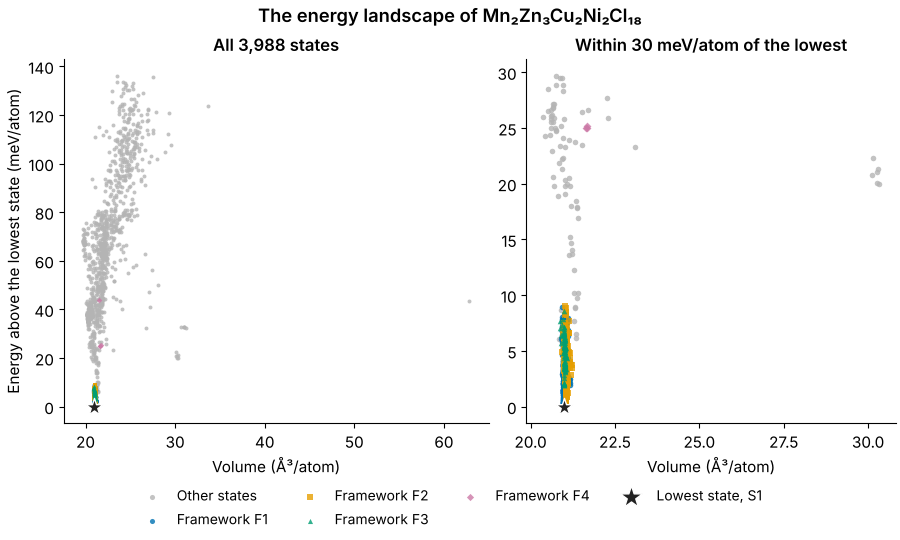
The energy and volume of the 3,988 states that the search relaxed fully, of which 2,938 lie within 30 meV/atom of the lowest. The lowest, S1, has space group P1 and 20.99 Å³/atom. Only the lower starts were followed to the end, so high states are under-counted. A framework's colour marks any state that loosely matches its geometry, in a cell of any size.

## The low-lying structures

S1, with 54 atoms in the cell that was calculated:
P1; a 6.825, b 9.122, c 18.336, α 90.7, β 91.7, γ 96.6
Mn 0.668 0.670 0.332
Mn 0.001 0.003 0.332
Mn 0.338 0.338 0.332
Mn 0.180 0.175 0.505
Zn 0.820 0.832 0.161
Zn 0.154 0.166 0.161
Zn 0.850 0.840 0.504
Zn 0.532 0.506 0.505
Zn 0.712 0.669 0.669
Zn 0.635 0.663 0.997
Cu 0.353 0.344 0.672
Cu 0.150 0.166 0.835
Cu 0.490 0.498 0.834
Cu 0.833 0.834 0.834
Ni 0.974 0.996 0.997
Ni 0.486 0.498 0.161
Ni 0.305 0.328 0.997
Ni 0.017 0.010 0.673
Cl 0.682 0.920 0.392
Cl 0.796 0.582 0.107
Cl 0.655 0.421 0.270
Cl 0.835 0.081 0.217
Cl 0.992 0.240 0.050
Cl 0.507 0.261 0.448
Cl 0.014 0.256 0.390
Cl 0.137 0.919 0.105
Cl 0.989 0.753 0.272
Cl 0.175 0.416 0.216
Cl 0.320 0.569 0.053
Cl 0.843 0.595 0.446
Cl 0.353 0.585 0.394
Cl 0.471 0.257 0.106
Cl 0.322 0.086 0.272
Cl 0.500 0.743 0.215
Cl 0.661 0.911 0.052
Cl 0.167 0.923 0.447
Cl 0.139 0.391 0.890
Cl 0.338 0.104 0.623
Cl 0.182 0.945 0.780
Cl 0.366 0.578 0.723
Cl 0.537 0.753 0.559
Cl 0.965 0.753 0.944
Cl 0.472 0.723 0.887
Cl 0.703 0.435 0.611
Cl 0.510 0.278 0.776
Cl 0.702 0.915 0.724
Cl 0.857 0.084 0.562
Cl 0.289 0.085 0.944
Cl 0.804 0.055 0.890
Cl 0.024 0.774 0.615
Cl 0.856 0.609 0.782
Cl 0.006 0.243 0.729
Cl 0.210 0.426 0.565
Cl 0.620 0.411 0.942
Mn has 6 Cl at 2.51–2.54 Å; Zn has 6 Cl at 2.36–2.64 Å; Cu has 5 or 6 Cl at 2.28–2.72 Å (uncounted ones from 2.76); Ni has 6 Cl at 2.35–2.47 Å.
Volume 20.99 Å³/atom. Energy 0.0 meV/atom.
By those neighbours, the Mn polyhedra share edges with one another and form chains; the Zn polyhedra share edges with one another and form isolated groups; the Cu polyhedra share corners and edges with one another and form isolated groups; the Ni polyhedra share edges with one another and form isolated groups. All the bonds between cations and anions together form sheets.

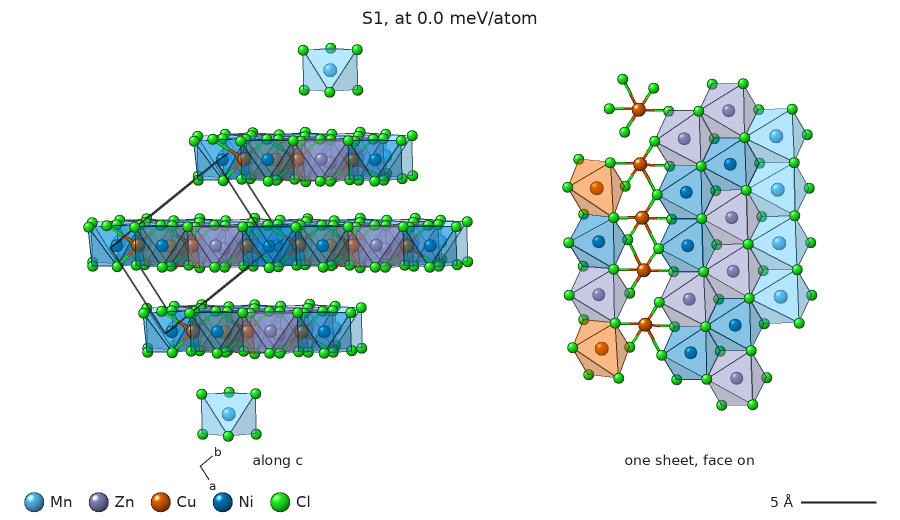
S1, at 0.0 meV/atom, seen along c (left) and as one sheet, face on (right), with its conventional cell outlined. Polyhedra are drawn round Mn, Zn, Cu and Ni where four to nine neighbours enclose it.

S2, with 54 atoms in the cell that was calculated:
P1; a 6.825, b 9.122, c 18.338, α 90.7, β 91.7, γ 96.6
Mn 0.670 0.671 0.332
Mn 0.001 0.003 0.331
Mn 0.337 0.338 0.332
Mn 0.180 0.175 0.505
Zn 0.486 0.500 0.161
Zn 0.153 0.166 0.161
Zn 0.851 0.840 0.504
Zn 0.532 0.507 0.505
Zn 0.712 0.669 0.668
Zn 0.636 0.664 0.996
Cu 0.353 0.344 0.672
Cu 0.149 0.165 0.835
Cu 0.490 0.498 0.834
Cu 0.832 0.834 0.834
Ni 0.972 0.995 0.997
Ni 0.304 0.327 0.997
Ni 0.017 0.010 0.673
Ni 0.821 0.832 0.161
Cl 0.683 0.921 0.392
Cl 0.804 0.590 0.106
Cl 0.656 0.420 0.271
Cl 0.834 0.076 0.215
Cl 0.991 0.239 0.050
Cl 0.507 0.261 0.448
Cl 0.013 0.255 0.390
Cl 0.131 0.917 0.106
Cl 0.988 0.754 0.269
Cl 0.168 0.414 0.217
Cl 0.317 0.570 0.051
Cl 0.844 0.596 0.446
Cl 0.354 0.586 0.394
Cl 0.469 0.252 0.105
Cl 0.322 0.087 0.272
Cl 0.508 0.750 0.215
Cl 0.661 0.910 0.053
Cl 0.168 0.923 0.447
Cl 0.139 0.391 0.890
Cl 0.338 0.104 0.623
Cl 0.182 0.944 0.780
Cl 0.366 0.578 0.723
Cl 0.537 0.753 0.559
Cl 0.964 0.754 0.943
Cl 0.473 0.723 0.887
Cl 0.703 0.435 0.611
Cl 0.510 0.278 0.776
Cl 0.702 0.915 0.724
Cl 0.857 0.084 0.562
Cl 0.287 0.084 0.944
Cl 0.802 0.055 0.890
Cl 0.025 0.774 0.615
Cl 0.856 0.609 0.781
Cl 0.006 0.242 0.729
Cl 0.210 0.426 0.565
Cl 0.620 0.412 0.942
Mn has 6 Cl at 2.51–2.54 Å; Zn has 6 Cl at 2.36–2.64 Å; Cu has 5 or 6 Cl at 2.28–2.72 Å (uncounted ones from 2.75); Ni has 6 Cl at 2.35–2.47 Å.
Volume 20.99 Å³/atom. Energy 0.0 meV/atom.
By those neighbours, the Mn polyhedra share edges with one another and form chains; the Zn polyhedra share edges with one another and form isolated groups; the Cu polyhedra share corners and edges with one another and form isolated groups; the Ni polyhedra share edges with one another and form isolated groups. All the bonds between cations and anions together form sheets.

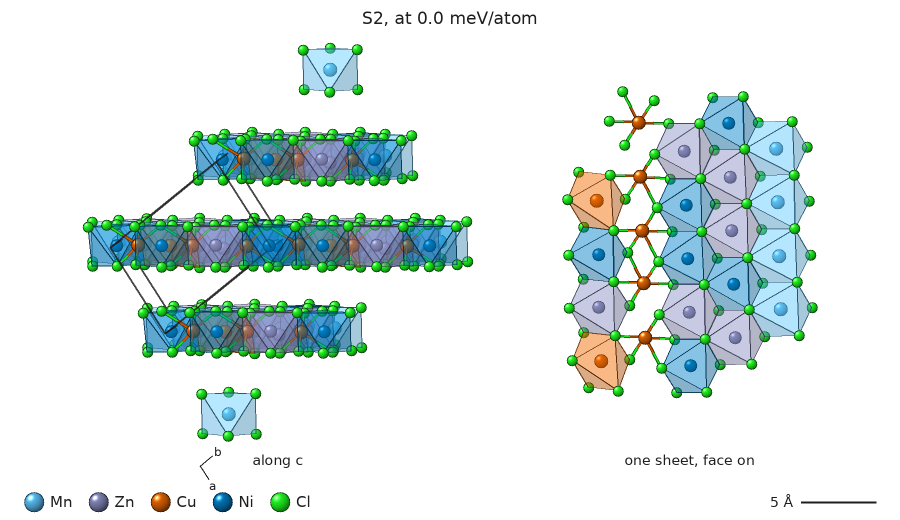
S2, at 0.0 meV/atom, seen along c (left) and as one sheet, face on (right), with its conventional cell outlined. Polyhedra are drawn round Mn, Zn, Cu and Ni where four to nine neighbours enclose it.

S3, with 54 atoms in the cell that was calculated:
P1; a 6.823, b 9.118, c 18.348, α 90.7, β 91.7, γ 96.7
Mn 0.669 0.671 0.332
Mn 0.001 0.003 0.332
Mn 0.337 0.338 0.332
Mn 0.180 0.175 0.506
Zn 0.487 0.499 0.161
Zn 0.820 0.832 0.161
Zn 0.153 0.166 0.161
Zn 0.850 0.840 0.505
Zn 0.531 0.507 0.505
Zn 0.711 0.669 0.669
Cu 0.353 0.344 0.672
Cu 0.149 0.165 0.835
Cu 0.490 0.500 0.834
Cu 0.829 0.833 0.834
Ni 0.971 0.994 0.997
Ni 0.305 0.328 0.996
Ni 0.016 0.010 0.673
Ni 0.639 0.660 0.996
Cl 0.682 0.921 0.392
Cl 0.803 0.585 0.104
Cl 0.656 0.420 0.272
Cl 0.835 0.080 0.216
Cl 0.991 0.239 0.050
Cl 0.507 0.261 0.448
Cl 0.013 0.256 0.390
Cl 0.136 0.919 0.105
Cl 0.989 0.753 0.272
Cl 0.169 0.414 0.216
Cl 0.326 0.572 0.050
Cl 0.843 0.596 0.447
Cl 0.353 0.585 0.394
Cl 0.469 0.252 0.104
Cl 0.322 0.087 0.272
Cl 0.502 0.747 0.217
Cl 0.658 0.905 0.050
Cl 0.167 0.924 0.447
Cl 0.140 0.391 0.890
Cl 0.337 0.105 0.623
Cl 0.180 0.944 0.780
Cl 0.365 0.579 0.723
Cl 0.536 0.754 0.559
Cl 0.957 0.750 0.944
Cl 0.474 0.723 0.888
Cl 0.702 0.435 0.612
Cl 0.510 0.279 0.777
Cl 0.700 0.915 0.724
Cl 0.857 0.084 0.563
Cl 0.288 0.083 0.943
Cl 0.802 0.055 0.890
Cl 0.024 0.774 0.615
Cl 0.855 0.609 0.781
Cl 0.005 0.243 0.729
Cl 0.209 0.426 0.565
Cl 0.622 0.415 0.943
Mn has 6 Cl at 2.51–2.54 Å; Zn has 6 Cl at 2.36–2.64 Å; Cu has 5 or 6 Cl at 2.27–2.73 Å (uncounted ones from 2.78); Ni has 6 Cl at 2.34–2.47 Å.
Volume 20.98 Å³/atom. Energy 0.0 meV/atom.
By those neighbours, the Mn polyhedra share edges with one another and form chains; the Zn polyhedra share edges with one another and form isolated groups and chains; the Cu polyhedra share corners and edges with one another and form chains; the Ni polyhedra share edges with one another and form isolated groups and chains. All the bonds between cations and anions together form sheets.

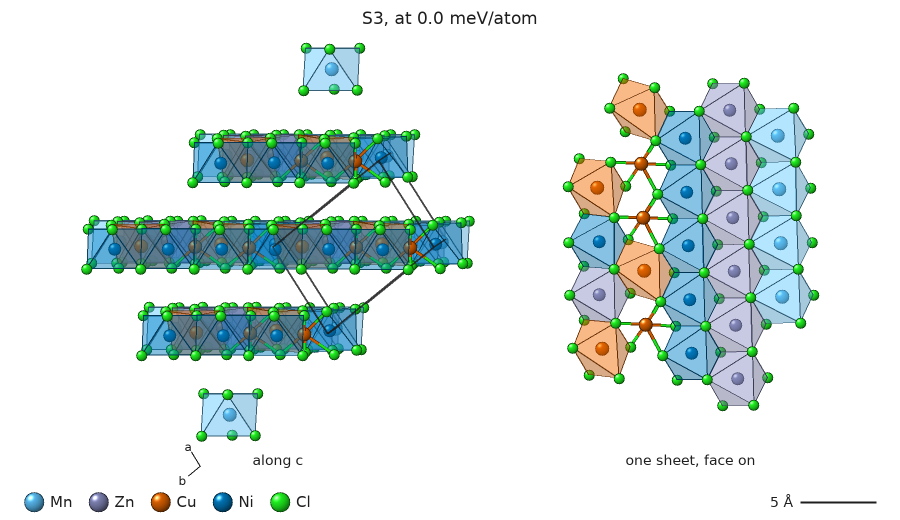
S3, at 0.0 meV/atom, seen along c (left) and as one sheet, face on (right), with its conventional cell outlined. Polyhedra are drawn round Mn, Zn, Cu and Ni where four to nine neighbours enclose it.

S4, with 54 atoms in the cell that was calculated:
P1; a 6.830, b 9.122, c 18.316, α 90.7, β 91.6, γ 96.6
Mn 0.659 0.667 0.331
Mn 0.319 0.331 0.330
Mn 0.167 0.167 0.503
Mn 0.506 0.504 0.504
Zn 0.133 0.163 0.162
Zn 0.985 0.998 0.330
Zn 0.841 0.837 0.503
Zn 0.472 0.498 0.160
Zn 0.346 0.339 0.673
Zn 0.701 0.672 0.672
Cu 0.996 0.999 0.998
Cu 0.523 0.511 0.836
Cu 0.320 0.332 0.999
Cu 0.666 0.669 0.997
Ni 0.808 0.829 0.162
Ni 0.183 0.175 0.837
Ni 0.017 0.007 0.671
Ni 0.867 0.841 0.834
Cl 0.675 0.917 0.391
Cl 0.800 0.587 0.106
Cl 0.641 0.416 0.271
Cl 0.816 0.068 0.219
Cl 0.967 0.221 0.053
Cl 0.490 0.252 0.445
Cl 0.996 0.244 0.388
Cl 0.122 0.913 0.108
Cl 0.976 0.755 0.271
Cl 0.150 0.409 0.217
Cl 0.308 0.559 0.051
Cl 0.829 0.590 0.446
Cl 0.335 0.583 0.389
Cl 0.460 0.250 0.107
Cl 0.299 0.079 0.273
Cl 0.495 0.745 0.215
Cl 0.642 0.890 0.053
Cl 0.151 0.918 0.442
Cl 0.174 0.408 0.893
Cl 0.331 0.091 0.619
Cl 0.178 0.936 0.781
Cl 0.374 0.587 0.730
Cl 0.529 0.755 0.562
Cl 0.022 0.777 0.943
Cl 0.543 0.751 0.886
Cl 0.670 0.423 0.619
Cl 0.502 0.269 0.786
Cl 0.708 0.922 0.726
Cl 0.849 0.080 0.563
Cl 0.348 0.109 0.944
Cl 0.866 0.081 0.888
Cl 0.012 0.767 0.614
Cl 0.870 0.606 0.778
Cl 0.027 0.248 0.727
Cl 0.183 0.420 0.563
Cl 0.678 0.447 0.941
Mn has 6 Cl at 2.50–2.53 Å; Zn has 6 Cl at 2.35–2.55 Å; Cu has 4 to 6 Cl at 2.27–2.72 Å (uncounted ones from 2.73); Ni has 6 Cl at 2.35–2.49 Å.
Volume 20.98 Å³/atom. Energy 0.0 meV/atom.
By those neighbours, the Mn polyhedra share edges with one another and form isolated groups; the Zn polyhedra share edges with one another and form isolated groups; the Cu polyhedra share corners and edges with one another and form isolated groups; the Ni polyhedra share edges with one another and form isolated groups. All the bonds between cations and anions together form sheets.

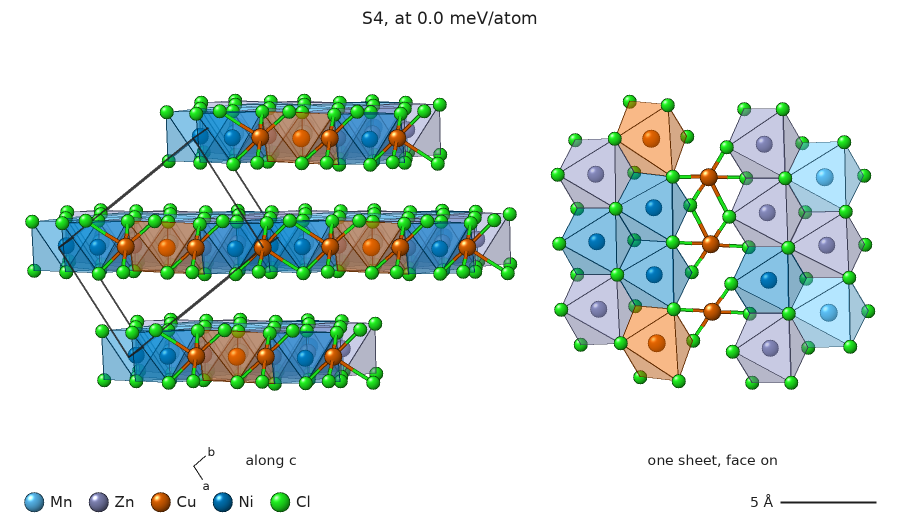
S4, at 0.0 meV/atom, seen along c (left) and as one sheet, face on (right), with its conventional cell outlined. Polyhedra are drawn round Mn, Zn, Cu and Ni where four to nine neighbours enclose it.

S5, with 54 atoms in the cell that was calculated:
P1; a 6.833, b 9.118, c 18.320, α 90.7, β 91.6, γ 96.6
Mn 0.654 0.667 0.330
Mn 0.320 0.331 0.330
Mn 0.165 0.168 0.503
Mn 0.504 0.504 0.504
Zn 0.801 0.831 0.161
Zn 0.134 0.163 0.162
Zn 0.983 0.998 0.331
Zn 0.838 0.837 0.503
Zn 0.344 0.339 0.673
Zn 0.699 0.672 0.672
Cu 0.997 0.999 0.998
Cu 0.520 0.510 0.835
Cu 0.317 0.333 0.999
Cu 0.660 0.667 0.997
Ni 0.472 0.495 0.161
Ni 0.180 0.176 0.837
Ni 0.014 0.007 0.671
Ni 0.864 0.841 0.834
Cl 0.672 0.917 0.391
Cl 0.787 0.579 0.106
Cl 0.639 0.417 0.269
Cl 0.816 0.074 0.220
Cl 0.965 0.221 0.053
Cl 0.489 0.252 0.445
Cl 0.996 0.245 0.387
Cl 0.127 0.915 0.107
Cl 0.973 0.754 0.272
Cl 0.158 0.411 0.215
Cl 0.306 0.559 0.053
Cl 0.827 0.591 0.446
Cl 0.332 0.582 0.389
Cl 0.460 0.254 0.107
Cl 0.298 0.079 0.272
Cl 0.483 0.737 0.215
Cl 0.638 0.890 0.051
Cl 0.149 0.918 0.442
Cl 0.172 0.409 0.894
Cl 0.328 0.091 0.619
Cl 0.175 0.936 0.781
Cl 0.371 0.586 0.730
Cl 0.526 0.755 0.562
Cl 0.019 0.776 0.943
Cl 0.540 0.750 0.885
Cl 0.667 0.423 0.618
Cl 0.499 0.269 0.786
Cl 0.706 0.922 0.726
Cl 0.847 0.081 0.562
Cl 0.346 0.110 0.944
Cl 0.864 0.080 0.888
Cl 0.009 0.767 0.614
Cl 0.868 0.606 0.778
Cl 0.024 0.249 0.727
Cl 0.181 0.421 0.563
Cl 0.675 0.445 0.940
Mn has 6 Cl at 2.50–2.54 Å; Zn has 6 Cl at 2.35–2.55 Å; Cu has 4 to 6 Cl at 2.27–2.72 Å (uncounted ones from 2.74); Ni has 6 Cl at 2.35–2.49 Å.
Volume 20.99 Å³/atom. Energy +0.1 meV/atom.
By those neighbours, the Mn polyhedra share edges with one another and form isolated groups; the Zn polyhedra share edges with one another and form isolated groups; the Cu polyhedra share corners and edges with one another and form isolated groups; the Ni polyhedra share edges with one another and form isolated groups. All the bonds between cations and anions together form sheets.

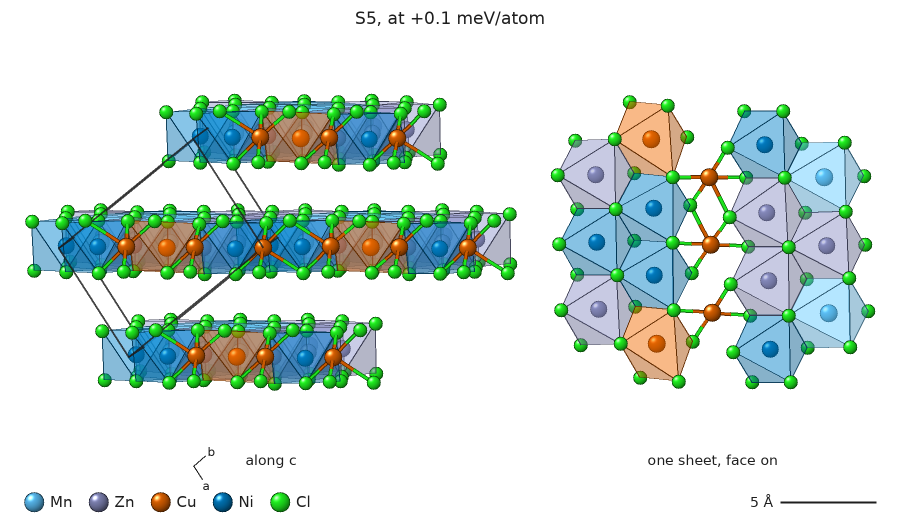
S5, at +0.1 meV/atom, seen along c (left) and as one sheet, face on (right), with its conventional cell outlined. Polyhedra are drawn round Mn, Zn, Cu and Ni where four to nine neighbours enclose it.

S6, with 54 atoms in the cell that was calculated:
P1; a 6.824, b 9.127, c 18.326, α 90.7, β 91.7, γ 96.6
Mn 0.655 0.666 0.330
Mn 0.988 0.000 0.331
Mn 0.170 0.171 0.503
Mn 0.506 0.504 0.503
Zn 0.323 0.334 0.329
Zn 0.803 0.831 0.160
Zn 0.839 0.838 0.504
Zn 0.138 0.166 0.162
Zn 0.347 0.341 0.673
Zn 0.701 0.673 0.672
Cu 0.662 0.667 0.997
Cu 0.523 0.511 0.835
Cu 0.001 0.001 0.998
Cu 0.319 0.335 0.999
Ni 0.473 0.496 0.161
Ni 0.182 0.177 0.837
Ni 0.017 0.009 0.671
Ni 0.867 0.842 0.834
Cl 0.669 0.915 0.393
Cl 0.463 0.256 0.107
Cl 0.309 0.089 0.272
Cl 0.485 0.739 0.215
Cl 0.640 0.890 0.050
Cl 0.490 0.254 0.442
Cl 0.006 0.254 0.387
Cl 0.787 0.580 0.107
Cl 0.635 0.415 0.271
Cl 0.817 0.076 0.217
Cl 0.968 0.223 0.052
Cl 0.829 0.592 0.446
Cl 0.332 0.578 0.388
Cl 0.131 0.918 0.107
Cl 0.974 0.750 0.270
Cl 0.161 0.412 0.218
Cl 0.307 0.560 0.054
Cl 0.155 0.918 0.446
Cl 0.866 0.081 0.888
Cl 0.332 0.093 0.619
Cl 0.178 0.938 0.781
Cl 0.374 0.588 0.730
Cl 0.528 0.755 0.562
Cl 0.678 0.446 0.940
Cl 0.174 0.411 0.893
Cl 0.670 0.424 0.618
Cl 0.502 0.271 0.786
Cl 0.709 0.923 0.726
Cl 0.850 0.082 0.562
Cl 0.023 0.778 0.943
Cl 0.543 0.751 0.885
Cl 0.012 0.769 0.614
Cl 0.870 0.607 0.778
Cl 0.027 0.250 0.727
Cl 0.184 0.422 0.563
Cl 0.349 0.112 0.944
Mn has 6 Cl at 2.50–2.54 Å; Zn has 6 Cl at 2.35–2.55 Å; Cu has 4 to 6 Cl at 2.27–2.71 Å (uncounted ones from 2.75); Ni has 6 Cl at 2.35–2.49 Å.
Volume 20.98 Å³/atom. Energy +0.1 meV/atom.
By those neighbours, the Mn polyhedra share edges with one another and form chains; the Zn polyhedra share edges with one another and form isolated groups; the Cu polyhedra share corners and edges with one another and form isolated groups; the Ni polyhedra share edges with one another and form isolated groups. All the bonds between cations and anions together form sheets.

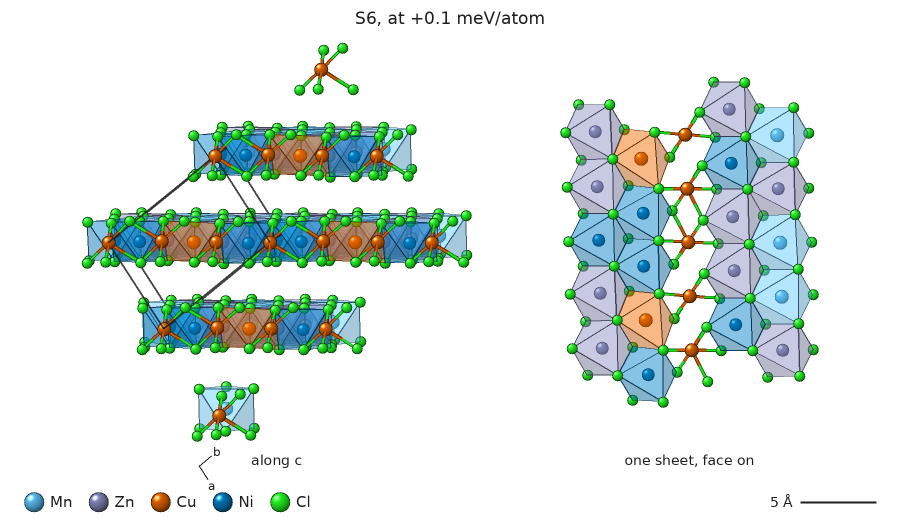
S6, at +0.1 meV/atom, seen along c (left) and as one sheet, face on (right), with its conventional cell outlined. Polyhedra are drawn round Mn, Zn, Cu and Ni where four to nine neighbours enclose it.

S7, with 54 atoms in the cell that was calculated:
P1; a 6.829, b 9.122, c 18.330, α 90.8, β 91.7, γ 96.6
Mn 0.655 0.666 0.331
Mn 0.990 0.000 0.331
Mn 0.171 0.171 0.503
Mn 0.506 0.504 0.503
Zn 0.321 0.334 0.329
Zn 0.803 0.831 0.161
Zn 0.841 0.838 0.504
Zn 0.348 0.341 0.673
Zn 0.701 0.673 0.672
Zn 0.881 0.837 0.834
Cu 0.657 0.665 0.998
Cu 0.520 0.510 0.837
Cu 0.001 0.002 0.999
Cu 0.317 0.333 0.000
Ni 0.471 0.494 0.162
Ni 0.141 0.164 0.163
Ni 0.185 0.178 0.838
Ni 0.021 0.009 0.671
Cl 0.670 0.916 0.392
Cl 0.455 0.252 0.109
Cl 0.310 0.089 0.271
Cl 0.484 0.738 0.216
Cl 0.641 0.890 0.051
Cl 0.490 0.254 0.441
Cl 0.006 0.254 0.387
Cl 0.786 0.578 0.107
Cl 0.634 0.415 0.271
Cl 0.825 0.078 0.216
Cl 0.971 0.223 0.056
Cl 0.829 0.592 0.446
Cl 0.332 0.578 0.387
Cl 0.132 0.922 0.109
Cl 0.974 0.750 0.270
Cl 0.159 0.406 0.217
Cl 0.306 0.558 0.055
Cl 0.155 0.918 0.445
Cl 0.871 0.083 0.890
Cl 0.334 0.094 0.618
Cl 0.191 0.941 0.779
Cl 0.376 0.588 0.730
Cl 0.529 0.755 0.562
Cl 0.677 0.444 0.941
Cl 0.174 0.410 0.894
Cl 0.670 0.424 0.617
Cl 0.504 0.272 0.786
Cl 0.712 0.923 0.725
Cl 0.852 0.082 0.562
Cl 0.025 0.777 0.947
Cl 0.534 0.745 0.888
Cl 0.013 0.768 0.614
Cl 0.871 0.601 0.777
Cl 0.030 0.250 0.727
Cl 0.184 0.422 0.563
Cl 0.351 0.112 0.945
Mn has 6 Cl at 2.50–2.54 Å; Zn has 6 Cl at 2.36–2.65 Å; Cu has 4 to 6 Cl at 2.27–2.71 Å (uncounted ones from 2.73); Ni has 6 Cl at 2.35–2.46 Å.
Volume 20.99 Å³/atom. Energy +0.1 meV/atom.
By those neighbours, the Mn polyhedra share edges with one another and form chains; the Zn polyhedra share edges with one another and form isolated groups; the Cu polyhedra share corners and edges with one another and form isolated groups; the Ni polyhedra share edges with one another and form isolated groups. All the bonds between cations and anions together form sheets.

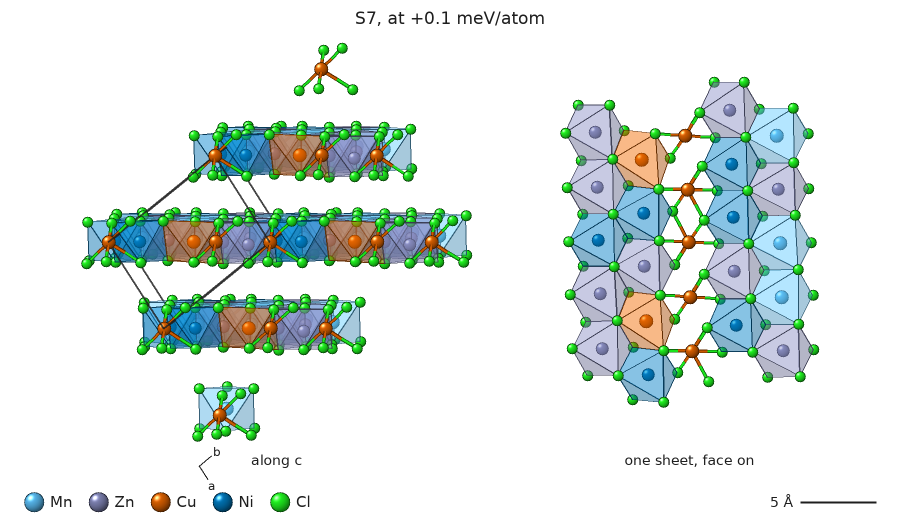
S7, at +0.1 meV/atom, seen along c (left) and as one sheet, face on (right), with its conventional cell outlined. Polyhedra are drawn round Mn, Zn, Cu and Ni where four to nine neighbours enclose it.

S8, with 54 atoms in the cell that was calculated:
P1; a 6.825, b 9.127, c 18.325, α 90.7, β 91.7, γ 96.6
Mn 0.658 0.665 0.331
Mn 0.987 0.999 0.331
Mn 0.170 0.170 0.504
Mn 0.506 0.503 0.503
Zn 0.136 0.165 0.163
Zn 0.840 0.837 0.505
Zn 0.471 0.498 0.162
Zn 0.320 0.333 0.330
Zn 0.348 0.339 0.674
Zn 0.701 0.672 0.672
Cu 0.998 0.999 0.998
Cu 0.524 0.510 0.836
Cu 0.320 0.332 0.999
Cu 0.667 0.669 0.998
Ni 0.809 0.828 0.161
Ni 0.184 0.175 0.838
Ni 0.017 0.008 0.672
Ni 0.868 0.841 0.834
Cl 0.669 0.914 0.393
Cl 0.799 0.586 0.107
Cl 0.635 0.414 0.272
Cl 0.816 0.069 0.216
Cl 0.969 0.222 0.053
Cl 0.489 0.254 0.442
Cl 0.005 0.253 0.388
Cl 0.124 0.914 0.109
Cl 0.976 0.750 0.270
Cl 0.153 0.408 0.220
Cl 0.307 0.559 0.052
Cl 0.830 0.591 0.447
Cl 0.333 0.578 0.388
Cl 0.461 0.251 0.107
Cl 0.309 0.088 0.273
Cl 0.495 0.745 0.216
Cl 0.643 0.889 0.053
Cl 0.154 0.917 0.446
Cl 0.175 0.408 0.894
Cl 0.332 0.092 0.620
Cl 0.178 0.936 0.781
Cl 0.375 0.586 0.731
Cl 0.528 0.754 0.563
Cl 0.024 0.777 0.943
Cl 0.544 0.750 0.886
Cl 0.670 0.422 0.618
Cl 0.503 0.269 0.787
Cl 0.709 0.922 0.726
Cl 0.850 0.081 0.563
Cl 0.349 0.109 0.944
Cl 0.867 0.080 0.889
Cl 0.012 0.767 0.615
Cl 0.871 0.606 0.779
Cl 0.028 0.248 0.727
Cl 0.184 0.421 0.564
Cl 0.679 0.446 0.941
Mn has 6 Cl at 2.50–2.54 Å; Zn has 6 Cl at 2.36–2.55 Å; Cu has 4 to 6 Cl at 2.27–2.71 Å (uncounted ones from 2.74); Ni has 6 Cl at 2.35–2.49 Å.
Volume 20.98 Å³/atom. Energy +0.1 meV/atom.
By those neighbours, the Mn polyhedra share edges with one another and form chains; the Zn polyhedra share edges with one another and form isolated groups; the Cu polyhedra share corners and edges with one another and form isolated groups; the Ni polyhedra share edges with one another and form isolated groups. All the bonds between cations and anions together form sheets.

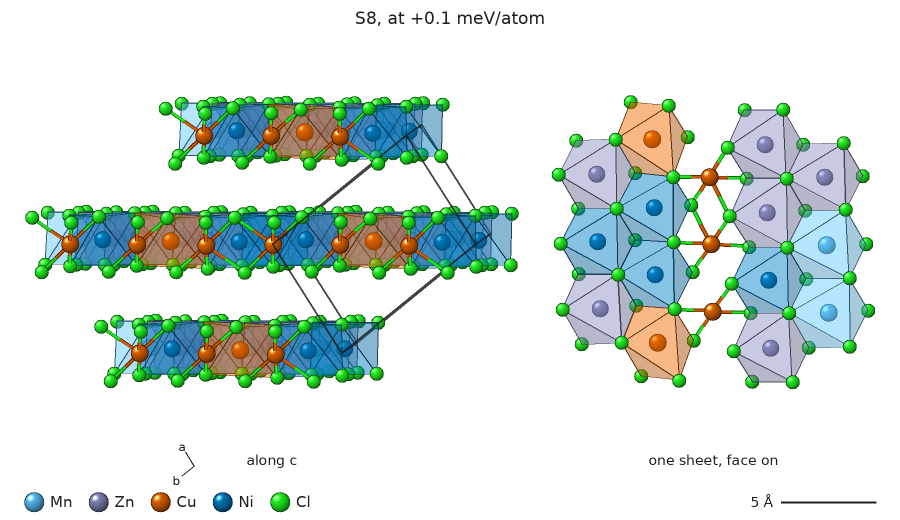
S8, at +0.1 meV/atom, seen along c (left) and as one sheet, face on (right), with its conventional cell outlined. Polyhedra are drawn round Mn, Zn, Cu and Ni where four to nine neighbours enclose it.

S9, with 54 atoms in the cell that was calculated:
P1; a 6.830, b 9.116, c 18.325, α 90.7, β 91.7, γ 96.6
Mn 0.836 0.836 0.502
Mn 0.321 0.332 0.330
Mn 0.166 0.169 0.503
Mn 0.505 0.503 0.503
Zn 0.801 0.831 0.162
Zn 0.653 0.666 0.329
Zn 0.135 0.164 0.162
Zn 0.983 0.997 0.329
Zn 0.343 0.339 0.673
Zn 0.698 0.671 0.673
Cu 0.997 0.999 0.998
Cu 0.519 0.510 0.836
Cu 0.318 0.334 0.000
Cu 0.659 0.667 0.998
Ni 0.472 0.496 0.162
Ni 0.180 0.176 0.838
Ni 0.015 0.008 0.673
Ni 0.864 0.841 0.834
Cl 0.668 0.913 0.386
Cl 0.786 0.580 0.107
Cl 0.641 0.422 0.270
Cl 0.817 0.074 0.220
Cl 0.966 0.221 0.053
Cl 0.489 0.251 0.445
Cl 0.996 0.244 0.387
Cl 0.127 0.915 0.108
Cl 0.968 0.751 0.273
Cl 0.158 0.412 0.215
Cl 0.306 0.559 0.054
Cl 0.822 0.586 0.441
Cl 0.339 0.585 0.388
Cl 0.461 0.255 0.108
Cl 0.299 0.079 0.272
Cl 0.484 0.737 0.218
Cl 0.637 0.890 0.052
Cl 0.155 0.920 0.441
Cl 0.171 0.410 0.894
Cl 0.328 0.091 0.620
Cl 0.175 0.937 0.782
Cl 0.370 0.586 0.731
Cl 0.520 0.752 0.564
Cl 0.019 0.776 0.944
Cl 0.539 0.750 0.886
Cl 0.667 0.423 0.618
Cl 0.498 0.269 0.787
Cl 0.706 0.922 0.726
Cl 0.848 0.085 0.564
Cl 0.346 0.111 0.945
Cl 0.863 0.080 0.889
Cl 0.011 0.766 0.616
Cl 0.866 0.605 0.779
Cl 0.024 0.249 0.728
Cl 0.181 0.421 0.562
Cl 0.674 0.445 0.941
Mn has 6 Cl at 2.50–2.53 Å; Zn has 6 Cl at 2.35–2.55 Å; Cu has 4 to 6 Cl at 2.27–2.72 Å (uncounted ones from 2.73); Ni has 6 Cl at 2.35–2.49 Å.
Volume 20.98 Å³/atom. Energy +0.1 meV/atom.
By those neighbours, the Mn polyhedra share edges with one another and form chains; the Zn polyhedra share edges with one another and form isolated groups; the Cu polyhedra share corners and edges with one another and form isolated groups; the Ni polyhedra share edges with one another and form isolated groups. All the bonds between cations and anions together form sheets.

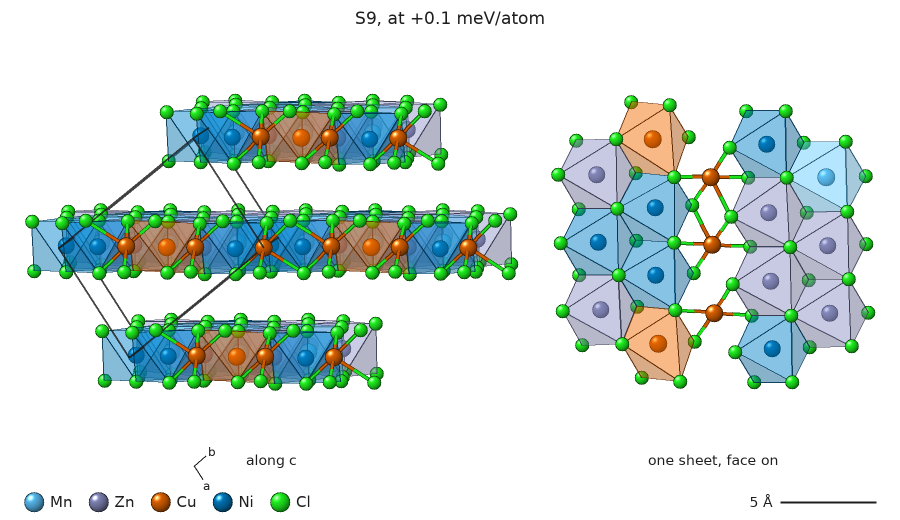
S9, at +0.1 meV/atom, seen along c (left) and as one sheet, face on (right), with its conventional cell outlined. Polyhedra are drawn round Mn, Zn, Cu and Ni where four to nine neighbours enclose it.

S10, with 54 atoms in the cell that was calculated:
P1; a 6.823, b 9.125, c 18.331, α 90.7, β 91.7, γ 96.7
Mn 0.653 0.665 0.332
Mn 0.984 0.998 0.333
Mn 0.317 0.331 0.333
Mn 0.503 0.503 0.506
Zn 0.803 0.830 0.161
Zn 0.133 0.164 0.162
Zn 0.836 0.837 0.506
Zn 0.468 0.498 0.161
Zn 0.165 0.167 0.506
Zn 0.346 0.338 0.673
Cu 0.998 0.999 0.997
Cu 0.525 0.510 0.834
Cu 0.318 0.332 0.998
Cu 0.664 0.667 0.996
Ni 0.181 0.175 0.837
Ni 0.692 0.674 0.672
Ni 0.015 0.006 0.671
Ni 0.865 0.840 0.833
Cl 0.666 0.914 0.395
Cl 0.794 0.582 0.105
Cl 0.637 0.415 0.272
Cl 0.815 0.073 0.218
Cl 0.965 0.221 0.052
Cl 0.482 0.249 0.449
Cl 0.998 0.248 0.394
Cl 0.128 0.916 0.107
Cl 0.972 0.749 0.272
Cl 0.148 0.407 0.218
Cl 0.304 0.558 0.051
Cl 0.826 0.591 0.448
Cl 0.331 0.582 0.391
Cl 0.458 0.251 0.106
Cl 0.303 0.082 0.272
Cl 0.484 0.741 0.217
Cl 0.638 0.889 0.050
Cl 0.152 0.921 0.449
Cl 0.173 0.409 0.892
Cl 0.327 0.090 0.617
Cl 0.176 0.936 0.780
Cl 0.379 0.589 0.729
Cl 0.524 0.754 0.565
Cl 0.022 0.777 0.942
Cl 0.541 0.749 0.885
Cl 0.670 0.428 0.620
Cl 0.500 0.269 0.785
Cl 0.705 0.918 0.725
Cl 0.853 0.083 0.563
Cl 0.347 0.110 0.943
Cl 0.865 0.079 0.888
Cl 0.000 0.763 0.616
Cl 0.866 0.607 0.776
Cl 0.025 0.248 0.727
Cl 0.179 0.415 0.563
Cl 0.677 0.445 0.940
Mn has 6 Cl at 2.50–2.54 Å; Zn has 6 Cl at 2.37–2.52 Å; Cu has 4 to 6 Cl at 2.27–2.72 Å (uncounted ones from 2.75); Ni has 6 Cl at 2.34–2.49 Å.
Volume 20.98 Å³/atom. Energy +0.1 meV/atom.
By those neighbours, the Mn polyhedra share edges with one another and form chains; the Zn polyhedra share edges with one another and form isolated groups and chains; the Cu polyhedra share corners and edges with one another and form isolated groups; the Ni polyhedra share edges with one another and form isolated groups. All the bonds between cations and anions together form sheets.

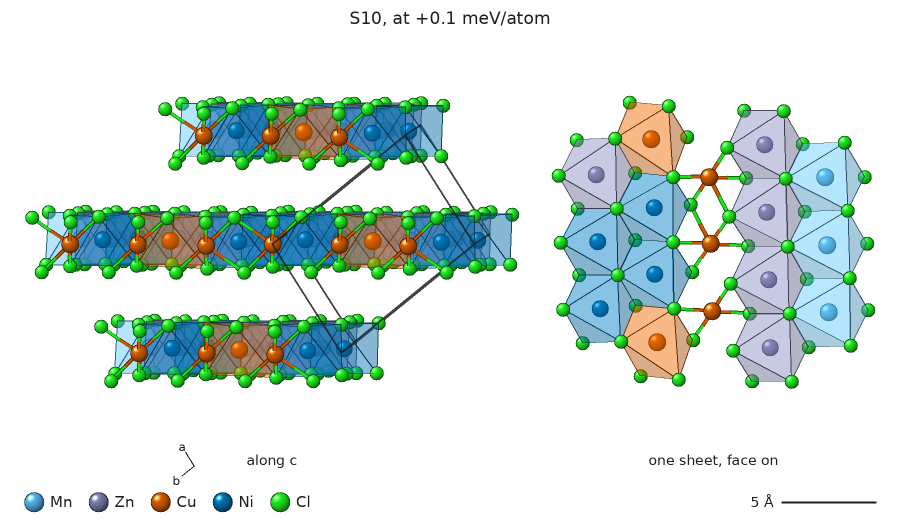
S10, at +0.1 meV/atom, seen along c (left) and as one sheet, face on (right), with its conventional cell outlined. Polyhedra are drawn round Mn, Zn, Cu and Ni where four to nine neighbours enclose it.

S11, with 54 atoms in the cell that was calculated:
P1; a 6.824, b 9.121, c 18.332, α 90.7, β 91.6, γ 96.7
Mn 0.806 0.830 0.161
Mn 0.653 0.666 0.335
Mn 0.988 0.000 0.335
Mn 0.320 0.333 0.334
Zn 0.135 0.167 0.162
Zn 0.835 0.838 0.506
Zn 0.467 0.498 0.161
Zn 0.168 0.170 0.506
Zn 0.346 0.340 0.671
Zn 0.505 0.503 0.507
Cu 0.998 0.000 0.996
Cu 0.525 0.511 0.833
Cu 0.317 0.334 0.998
Cu 0.663 0.667 0.995
Ni 0.180 0.177 0.836
Ni 0.691 0.675 0.671
Ni 0.014 0.008 0.671
Ni 0.865 0.841 0.832
Cl 0.667 0.916 0.395
Cl 0.792 0.578 0.104
Cl 0.638 0.417 0.273
Cl 0.820 0.080 0.221
Cl 0.965 0.221 0.052
Cl 0.486 0.256 0.451
Cl 0.000 0.250 0.395
Cl 0.135 0.920 0.106
Cl 0.975 0.749 0.277
Cl 0.150 0.410 0.219
Cl 0.303 0.559 0.051
Cl 0.821 0.589 0.450
Cl 0.334 0.582 0.396
Cl 0.458 0.252 0.106
Cl 0.306 0.084 0.273
Cl 0.481 0.740 0.219
Cl 0.636 0.890 0.047
Cl 0.154 0.923 0.450
Cl 0.173 0.410 0.892
Cl 0.327 0.092 0.617
Cl 0.175 0.937 0.780
Cl 0.378 0.590 0.728
Cl 0.522 0.749 0.564
Cl 0.021 0.778 0.942
Cl 0.541 0.749 0.884
Cl 0.669 0.430 0.617
Cl 0.500 0.270 0.784
Cl 0.704 0.919 0.724
Cl 0.852 0.085 0.563
Cl 0.346 0.112 0.943
Cl 0.864 0.081 0.887
Cl 0.000 0.764 0.616
Cl 0.866 0.607 0.775
Cl 0.025 0.250 0.726
Cl 0.185 0.419 0.562
Cl 0.676 0.445 0.938
Mn has 6 Cl at 2.46–2.55 Å; Zn has 6 Cl at 2.38–2.52 Å; Cu has 4 to 6 Cl at 2.27–2.73 Å (uncounted ones from 2.75); Ni has 6 Cl at 2.35–2.49 Å.
Volume 20.98 Å³/atom. Energy +0.1 meV/atom.
By those neighbours, the Mn polyhedra share edges with one another and form chains; the Zn polyhedra share edges with one another and form isolated groups and chains; the Cu polyhedra share corners and edges with one another and form isolated groups; the Ni polyhedra share edges with one another and form isolated groups. All the bonds between cations and anions together form sheets.

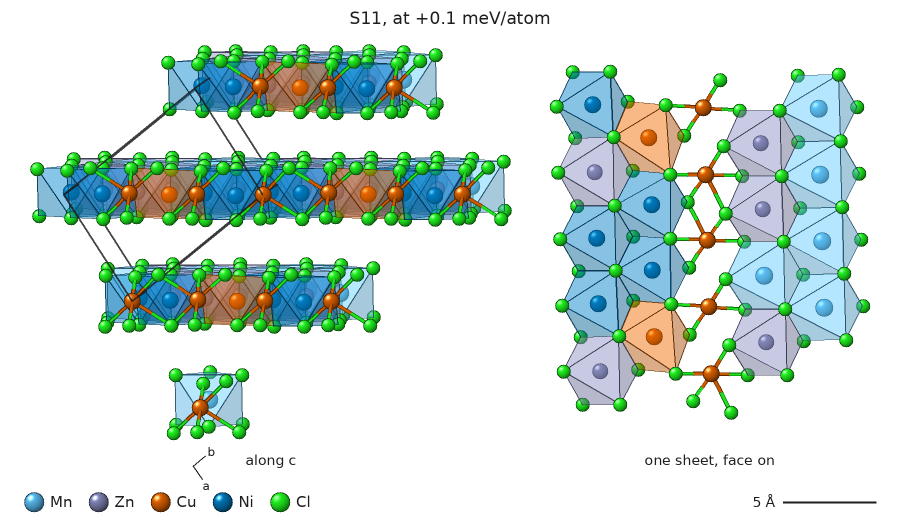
S11, at +0.1 meV/atom, seen along c (left) and as one sheet, face on (right), with its conventional cell outlined. Polyhedra are drawn round Mn, Zn, Cu and Ni where four to nine neighbours enclose it.

S12, with 54 atoms in the cell that was calculated:
P1; a 6.829, b 9.118, c 18.322, α 90.7, β 91.6, γ 96.6
Mn 0.325 0.333 0.330
Mn 0.986 0.997 0.331
Mn 0.167 0.169 0.504
Mn 0.508 0.504 0.503
Zn 0.802 0.829 0.161
Zn 0.655 0.666 0.330
Zn 0.838 0.835 0.503
Zn 0.139 0.164 0.161
Zn 0.345 0.340 0.673
Zn 0.701 0.672 0.672
Cu 0.661 0.666 0.997
Cu 0.522 0.510 0.835
Cu 0.999 0.999 0.997
Cu 0.321 0.334 0.999
Ni 0.475 0.496 0.161
Ni 0.181 0.176 0.837
Ni 0.016 0.007 0.671
Ni 0.866 0.841 0.833
Cl 0.342 0.585 0.388
Cl 0.464 0.255 0.107
Cl 0.307 0.081 0.271
Cl 0.487 0.736 0.218
Cl 0.639 0.889 0.051
Cl 0.153 0.916 0.446
Cl 0.666 0.909 0.391
Cl 0.788 0.579 0.106
Cl 0.644 0.422 0.270
Cl 0.817 0.075 0.217
Cl 0.969 0.221 0.052
Cl 0.492 0.251 0.445
Cl 0.001 0.250 0.389
Cl 0.129 0.915 0.107
Cl 0.968 0.746 0.272
Cl 0.161 0.411 0.215
Cl 0.309 0.559 0.054
Cl 0.827 0.591 0.443
Cl 0.174 0.410 0.894
Cl 0.330 0.091 0.619
Cl 0.176 0.936 0.781
Cl 0.373 0.587 0.730
Cl 0.528 0.754 0.562
Cl 0.021 0.776 0.943
Cl 0.542 0.750 0.885
Cl 0.670 0.423 0.618
Cl 0.500 0.269 0.786
Cl 0.707 0.922 0.726
Cl 0.848 0.080 0.562
Cl 0.348 0.111 0.944
Cl 0.866 0.080 0.888
Cl 0.011 0.766 0.614
Cl 0.869 0.606 0.778
Cl 0.026 0.249 0.727
Cl 0.184 0.422 0.562
Cl 0.677 0.445 0.940
Mn has 6 Cl at 2.50–2.54 Å; Zn has 6 Cl at 2.35–2.55 Å; Cu has 4 to 6 Cl at 2.27–2.72 Å (uncounted ones from 2.73); Ni has 6 Cl at 2.35–2.49 Å.
Volume 20.98 Å³/atom. Energy +0.1 meV/atom.
By those neighbours, the Mn polyhedra share edges with one another and form isolated groups; the Zn polyhedra share edges with one another and form isolated groups; the Cu polyhedra share corners and edges with one another and form isolated groups; the Ni polyhedra share edges with one another and form isolated groups. All the bonds between cations and anions together form sheets.

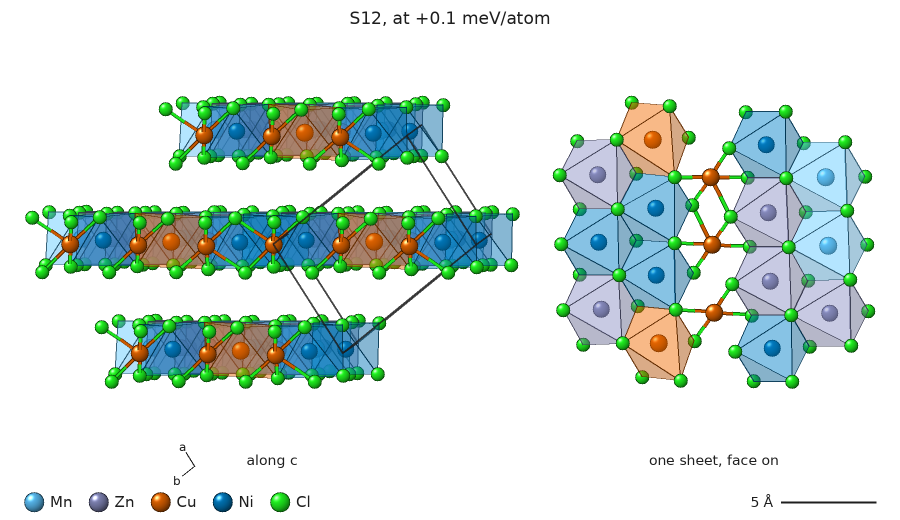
S12, at +0.1 meV/atom, seen along c (left) and as one sheet, face on (right), with its conventional cell outlined. Polyhedra are drawn round Mn, Zn, Cu and Ni where four to nine neighbours enclose it.

S13, with 54 atoms in the cell that was calculated:
P1; a 6.831, b 9.120, c 18.328, α 90.7, β 91.6, γ 96.6
Mn 0.654 0.665 0.330
Mn 0.306 0.329 0.329
Mn 0.161 0.164 0.503
Mn 0.499 0.501 0.503
Zn 0.117 0.167 0.165
Zn 0.980 0.995 0.331
Zn 0.833 0.834 0.503
Zn 0.346 0.338 0.672
Zn 0.196 0.173 0.836
Zn 0.682 0.672 0.671
Cu 0.999 0.003 0.999
Cu 0.480 0.494 0.161
Cu 0.342 0.339 0.999
Cu 0.682 0.672 0.998
Ni 0.814 0.827 0.161
Ni 0.528 0.510 0.836
Ni 0.011 0.003 0.671
Ni 0.861 0.842 0.835
Cl 0.668 0.913 0.391
Cl 0.826 0.595 0.104
Cl 0.629 0.414 0.268
Cl 0.806 0.062 0.219
Cl 0.975 0.228 0.051
Cl 0.482 0.250 0.444
Cl 0.985 0.239 0.389
Cl 0.129 0.922 0.109
Cl 0.974 0.752 0.271
Cl 0.127 0.402 0.220
Cl 0.323 0.560 0.057
Cl 0.823 0.587 0.445
Cl 0.329 0.582 0.388
Cl 0.467 0.259 0.110
Cl 0.292 0.076 0.274
Cl 0.495 0.732 0.211
Cl 0.650 0.893 0.054
Cl 0.144 0.914 0.443
Cl 0.213 0.426 0.891
Cl 0.325 0.087 0.619
Cl 0.171 0.926 0.779
Cl 0.365 0.586 0.728
Cl 0.519 0.754 0.560
Cl 0.030 0.782 0.943
Cl 0.545 0.754 0.889
Cl 0.666 0.423 0.617
Cl 0.514 0.267 0.782
Cl 0.702 0.920 0.727
Cl 0.843 0.077 0.563
Cl 0.359 0.114 0.946
Cl 0.868 0.083 0.889
Cl 0.998 0.762 0.615
Cl 0.842 0.598 0.782
Cl 0.028 0.247 0.726
Cl 0.178 0.417 0.562
Cl 0.694 0.447 0.943
Mn has 6 Cl at 2.46–2.55 Å; Zn has 6 Cl at 2.35–2.67 Å; Cu has 5 or 6 Cl at 2.28–2.72 Å (uncounted ones from 2.76); Ni has 6 Cl at 2.35–2.46 Å.
Volume 20.99 Å³/atom. Energy +0.1 meV/atom.
By those neighbours, the Mn polyhedra share edges with one another and form isolated groups; the Zn polyhedra share edges with one another and form isolated groups; the Cu polyhedra share corners and edges with one another and form isolated groups; the Ni polyhedra share edges with one another and form isolated groups. All the bonds between cations and anions together form sheets.

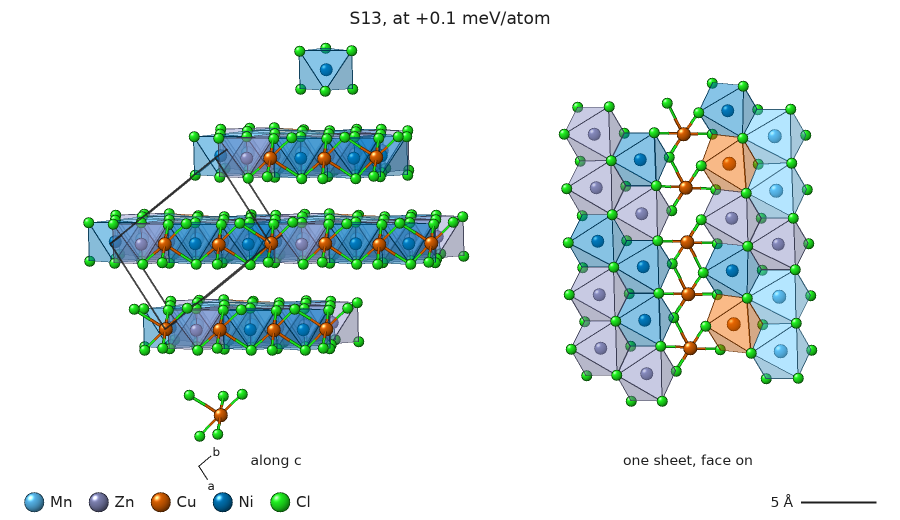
S13, at +0.1 meV/atom, seen along c (left) and as one sheet, face on (right), with its conventional cell outlined. Polyhedra are drawn round Mn, Zn, Cu and Ni where four to nine neighbours enclose it.

S14, with 54 atoms in the cell that was calculated:
P1; a 6.830, b 9.118, c 18.322, α 90.7, β 91.6, γ 96.6
Mn 0.654 0.665 0.329
Mn 0.320 0.329 0.330
Mn 0.500 0.501 0.504
Mn 0.840 0.836 0.502
Zn 0.802 0.831 0.161
Zn 0.137 0.162 0.160
Zn 0.989 0.998 0.330
Zn 0.171 0.167 0.502
Zn 0.678 0.672 0.673
Zn 0.034 0.003 0.672
Cu 0.332 0.332 0.997
Cu 0.854 0.842 0.835
Cu 0.649 0.664 0.999
Cu 0.997 0.999 0.996
Ni 0.472 0.493 0.161
Ni 0.514 0.508 0.836
Ni 0.348 0.339 0.671
Ni 0.198 0.173 0.833
Cl 0.673 0.918 0.387
Cl 0.786 0.580 0.107
Cl 0.639 0.415 0.269
Cl 0.821 0.075 0.219
Cl 0.972 0.222 0.050
Cl 0.486 0.249 0.445
Cl 0.000 0.242 0.390
Cl 0.128 0.914 0.105
Cl 0.975 0.754 0.271
Cl 0.158 0.409 0.215
Cl 0.302 0.553 0.054
Cl 0.823 0.583 0.444
Cl 0.332 0.582 0.389
Cl 0.464 0.251 0.107
Cl 0.301 0.078 0.271
Cl 0.482 0.736 0.215
Cl 0.639 0.892 0.051
Cl 0.160 0.924 0.443
Cl 0.506 0.741 0.893
Cl 0.663 0.423 0.619
Cl 0.509 0.268 0.780
Cl 0.706 0.918 0.730
Cl 0.861 0.086 0.562
Cl 0.354 0.110 0.943
Cl 0.875 0.082 0.885
Cl 0.002 0.755 0.617
Cl 0.833 0.601 0.785
Cl 0.040 0.254 0.725
Cl 0.181 0.412 0.562
Cl 0.680 0.442 0.943
Cl 0.198 0.413 0.888
Cl 0.343 0.098 0.613
Cl 0.202 0.938 0.778
Cl 0.358 0.581 0.726
Cl 0.517 0.754 0.562
Cl 0.009 0.777 0.940
Mn has 6 Cl at 2.50–2.54 Å; Zn has 6 Cl at 2.35–2.55 Å; Cu has 4 to 6 Cl at 2.27–2.71 Å (uncounted ones from 2.74); Ni has 6 Cl at 2.35–2.49 Å.
Volume 20.98 Å³/atom. Energy +0.1 meV/atom.
By those neighbours, the Mn polyhedra share edges with one another and form isolated groups; the Zn polyhedra share edges with one another and form isolated groups; the Cu polyhedra share corners and edges with one another and form isolated groups; the Ni polyhedra share edges with one another and form isolated groups. All the bonds between cations and anions together form sheets.

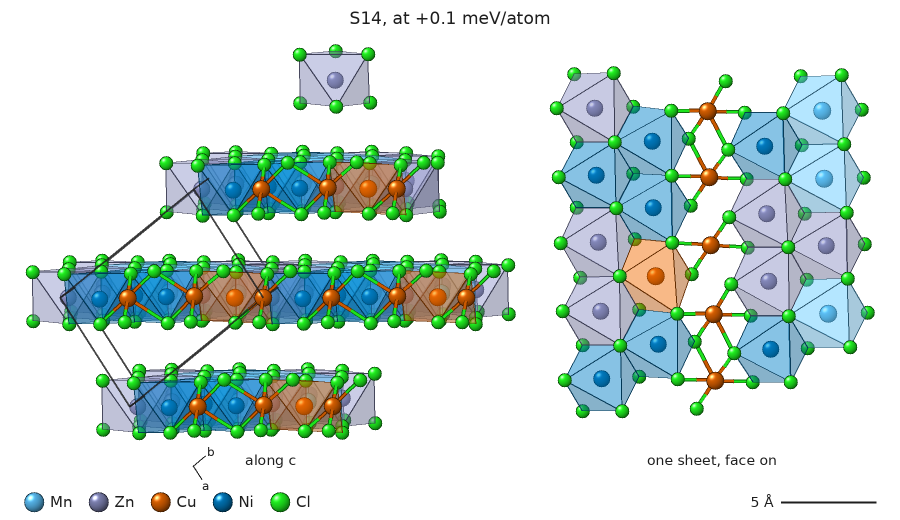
S14, at +0.1 meV/atom, seen along c (left) and as one sheet, face on (right), with its conventional cell outlined. Polyhedra are drawn round Mn, Zn, Cu and Ni where four to nine neighbours enclose it.

S15, with 54 atoms in the cell that was calculated:
P1; a 6.823, b 9.124, c 18.332, α 90.7, β 91.6, γ 96.7
Mn 0.656 0.666 0.330
Mn 0.838 0.836 0.502
Mn 0.321 0.331 0.330
Mn 0.172 0.170 0.503
Zn 0.988 0.000 0.329
Zn 0.470 0.497 0.161
Zn 0.367 0.338 0.672
Zn 0.505 0.503 0.503
Zn 0.683 0.674 0.672
Zn 0.014 0.006 0.673
Cu 0.982 0.000 0.000
Cu 0.189 0.177 0.836
Cu 0.328 0.333 0.998
Cu 0.667 0.668 0.999
Ni 0.808 0.830 0.162
Ni 0.137 0.161 0.162
Ni 0.532 0.508 0.835
Ni 0.848 0.844 0.838
Cl 0.673 0.920 0.387
Cl 0.799 0.588 0.108
Cl 0.641 0.416 0.270
Cl 0.825 0.072 0.217
Cl 0.972 0.225 0.055
Cl 0.495 0.258 0.446
Cl 0.998 0.244 0.387
Cl 0.122 0.918 0.109
Cl 0.976 0.755 0.271
Cl 0.151 0.405 0.216
Cl 0.307 0.556 0.051
Cl 0.822 0.583 0.445
Cl 0.336 0.581 0.392
Cl 0.453 0.245 0.107
Cl 0.301 0.081 0.270
Cl 0.492 0.744 0.216
Cl 0.637 0.889 0.055
Cl 0.157 0.921 0.441
Cl 0.208 0.416 0.886
Cl 0.337 0.090 0.618
Cl 0.015 0.779 0.945
Cl 0.368 0.586 0.727
Cl 0.516 0.749 0.560
Cl 0.532 0.748 0.890
Cl 0.695 0.920 0.728
Cl 0.676 0.430 0.613
Cl 0.537 0.274 0.779
Cl 0.168 0.936 0.787
Cl 0.851 0.087 0.563
Cl 0.343 0.112 0.941
Cl 0.840 0.077 0.894
Cl 0.004 0.761 0.618
Cl 0.845 0.603 0.784
Cl 0.040 0.253 0.730
Cl 0.194 0.420 0.562
Cl 0.687 0.445 0.945
Mn has 6 Cl at 2.50–2.54 Å; Zn has 6 Cl at 2.36–2.54 Å; Cu has 4 to 6 Cl at 2.27–2.70 Å (uncounted ones from 2.75); Ni has 6 Cl at 2.35–2.49 Å.
Volume 20.98 Å³/atom. Energy +0.1 meV/atom.
By those neighbours, the Mn polyhedra share edges with one another and form chains; the Zn polyhedra share edges with one another and form isolated groups and chains; the Cu polyhedra share corners and edges with one another and form isolated groups; the Ni polyhedra share edges with one another and form isolated groups. All the bonds between cations and anions together form sheets.

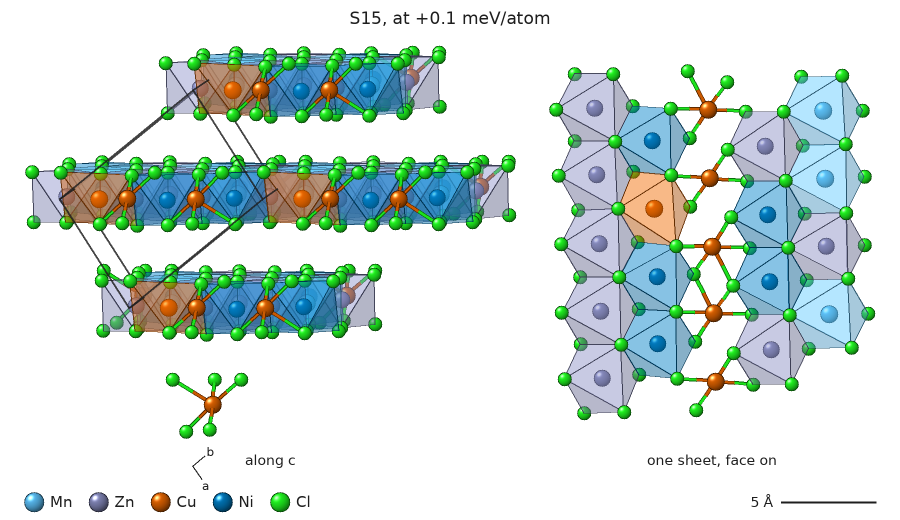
S15, at +0.1 meV/atom, seen along c (left) and as one sheet, face on (right), with its conventional cell outlined. Polyhedra are drawn round Mn, Zn, Cu and Ni where four to nine neighbours enclose it.

S1393, with 54 atoms in the cell that was calculated:
P1; a 10.491, b 10.739, c 12.297, α 107.8, β 90.0, γ 119.2
Mn 0.503 0.671 0.508
Mn 0.169 0.001 0.008
Mn 0.169 0.664 0.006
Mn 0.831 0.336 0.503
Zn 0.165 0.333 0.503
Zn 0.833 0.000 0.499
Zn 0.828 0.332 0.992
Zn 0.163 0.990 0.492
Zn 0.490 0.991 0.492
Zn 0.829 0.000 0.993
Cu 0.499 0.335 0.001
Cu 0.497 0.335 0.503
Cu 0.503 0.001 0.002
Cu 0.502 0.664 0.002
Ni 0.827 0.667 0.997
Ni 0.834 0.672 0.505
Ni 0.168 0.330 0.004
Ni 0.163 0.665 0.501
Cl 0.365 0.384 0.388
Cl 0.656 0.631 0.628
Cl 0.740 0.500 0.110
Cl 0.926 0.176 0.882
Cl 0.702 0.727 0.384
Cl 0.974 0.943 0.615
Cl 0.066 0.821 0.121
Cl 0.260 0.495 0.889
Cl 0.027 0.058 0.382
Cl 0.310 0.275 0.614
Cl 0.421 0.144 0.124
Cl 0.586 0.859 0.880
Cl 0.685 0.400 0.390
Cl 0.974 0.619 0.619
Cl 0.074 0.484 0.117
Cl 0.259 0.175 0.888
Cl 0.019 0.712 0.384
Cl 0.298 0.933 0.614
Cl 0.421 0.809 0.123
Cl 0.588 0.526 0.882
Cl 0.348 0.035 0.374
Cl 0.622 0.276 0.614
Cl 0.741 0.164 0.112
Cl 0.916 0.834 0.884
Cl 0.034 0.396 0.384
Cl 0.295 0.607 0.620
Cl 0.408 0.470 0.121
Cl 0.583 0.192 0.880
Cl 0.351 0.714 0.382
Cl 0.639 0.956 0.618
Cl 0.742 0.827 0.112
Cl 0.913 0.507 0.881
Cl 0.692 0.055 0.381
Cl 0.974 0.275 0.621
Cl 0.074 0.167 0.119
Cl 0.264 0.838 0.887
Mn has 6 Cl at 2.44–2.58 Å; Zn has 6 Cl at 2.37–2.57 Å; Cu has 5 or 6 Cl at 2.28–2.73 Å (uncounted ones from 2.74); Ni has 6 Cl at 2.36–2.45 Å.
Volume 20.99 Å³/atom. Energy +2.4 meV/atom.
By those neighbours, the Mn polyhedra share edges with one another and form isolated groups; the Zn polyhedra share edges with one another and form isolated groups and chains; the Cu polyhedra share corners and edges with one another and form isolated groups and chains; the Ni polyhedra share edges with one another and form isolated groups. All the bonds between cations and anions together form sheets.

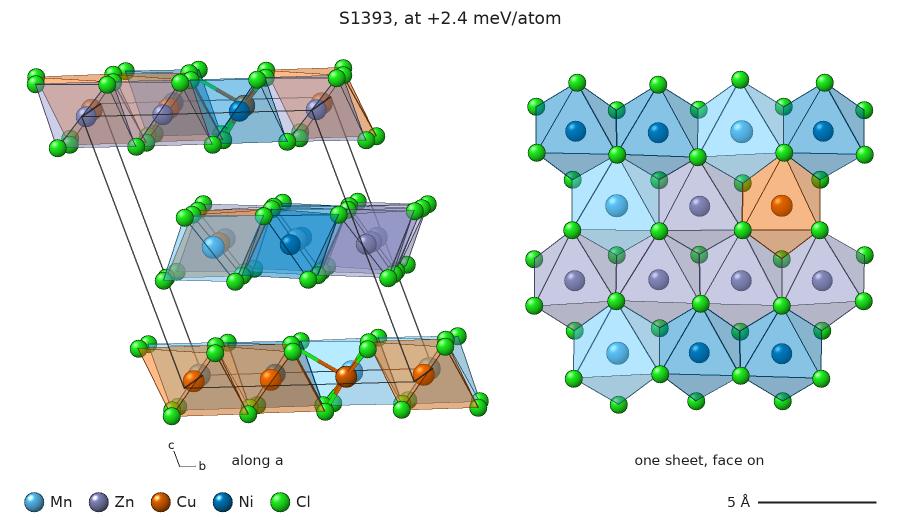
S1393, at +2.4 meV/atom, seen along a (left) and as one sheet, face on (right), with its conventional cell outlined. Polyhedra are drawn round Mn, Zn, Cu and Ni where four to nine neighbours enclose it.

S2152, with 54 atoms in the cell that was calculated:
P1; a 10.492, b 10.743, c 12.692, α 74.3, β 65.7, γ 60.8
Mn 0.000 0.000 0.000
Mn 0.335 0.832 0.499
Mn 0.328 0.495 0.507
Mn 0.999 0.167 0.502
Zn 0.656 0.003 0.009
Zn 0.674 0.836 0.491
Zn 0.667 0.500 0.502
Zn 0.001 0.667 0.996
Zn 0.324 0.339 0.008
Zn 0.671 0.170 0.492
Cu 0.997 0.836 0.496
Cu 0.332 0.004 0.005
Cu 0.672 0.660 0.991
Cu 0.999 0.494 0.508
Ni 0.342 0.664 0.994
Ni 0.669 0.332 0.997
Ni 0.998 0.336 0.000
Ni 0.335 0.161 0.504
Cl 0.820 0.788 0.886
Cl 0.190 0.871 0.110
Cl 0.941 0.755 0.378
Cl 0.051 0.919 0.616
Cl 0.515 0.769 0.879
Cl 0.833 0.873 0.119
Cl 0.616 0.732 0.379
Cl 0.737 0.930 0.610
Cl 0.171 0.786 0.880
Cl 0.484 0.896 0.121
Cl 0.260 0.737 0.384
Cl 0.404 0.930 0.616
Cl 0.845 0.431 0.878
Cl 0.170 0.557 0.115
Cl 0.943 0.414 0.387
Cl 0.051 0.580 0.624
Cl 0.496 0.455 0.886
Cl 0.827 0.548 0.108
Cl 0.607 0.409 0.381
Cl 0.736 0.596 0.614
Cl 0.158 0.458 0.884
Cl 0.513 0.543 0.107
Cl 0.262 0.393 0.391
Cl 0.395 0.597 0.623
Cl 0.819 0.124 0.885
Cl 0.149 0.237 0.124
Cl 0.935 0.088 0.373
Cl 0.075 0.238 0.627
Cl 0.486 0.123 0.890
Cl 0.834 0.217 0.115
Cl 0.600 0.076 0.381
Cl 0.718 0.270 0.620
Cl 0.175 0.124 0.890
Cl 0.502 0.220 0.118
Cl 0.281 0.069 0.382
Cl 0.401 0.251 0.618
Mn has 6 Cl at 2.46–2.57 Å; Zn has 6 Cl at 2.37–2.57 Å; Cu has 5 or 6 Cl at 2.28–2.71 Å (uncounted ones from 2.75); Ni has 6 Cl at 2.36–2.46 Å.
Volume 21.00 Å³/atom. Energy +3.5 meV/atom.
By those neighbours, the Mn polyhedra share edges with one another and form isolated groups; the Zn polyhedra share edges with one another and form chains; the Cu polyhedra share corners with one another and form isolated groups; the Ni polyhedra share edges with one another and form isolated groups. All the bonds between cations and anions together form sheets.

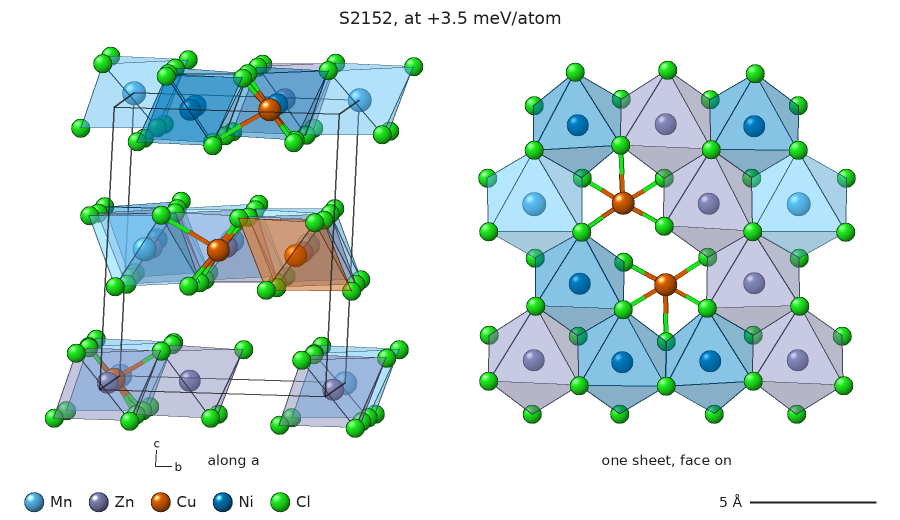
S2152, at +3.5 meV/atom, seen along a (left) and as one sheet, face on (right), with its conventional cell outlined. Polyhedra are drawn round Mn, Zn, Cu and Ni where four to nine neighbours enclose it.

S2313, with 54 atoms in the cell that was calculated:
P1; a 10.493, b 10.729, c 13.052, α 66.0, β 66.4, γ 60.9
Mn 0.779 0.947 0.994
Mn 0.113 0.611 0.996
Mn 0.389 0.886 0.501
Mn 0.111 0.277 0.989
Zn 0.446 0.282 0.995
Zn 0.730 0.563 0.489
Zn 0.442 0.945 0.004
Zn 0.392 0.554 0.496
Zn 0.724 0.225 0.498
Zn 0.055 0.890 0.497
Cu 0.056 0.562 0.492
Cu 0.059 0.220 0.501
Cu 0.770 0.613 0.001
Cu 0.783 0.277 0.989
Ni 0.388 0.221 0.500
Ni 0.725 0.899 0.492
Ni 0.116 0.941 0.992
Ni 0.447 0.613 0.000
Cl 0.925 0.414 0.871
Cl 0.655 0.827 0.377
Cl 0.804 0.639 0.604
Cl 0.968 0.795 0.114
Cl 0.270 0.082 0.879
Cl 0.985 0.507 0.376
Cl 0.136 0.272 0.615
Cl 0.304 0.460 0.114
Cl 0.598 0.756 0.886
Cl 0.308 0.158 0.385
Cl 0.471 0.965 0.613
Cl 0.634 0.143 0.108
Cl 0.599 0.433 0.884
Cl 0.318 0.811 0.378
Cl 0.474 0.615 0.614
Cl 0.614 0.811 0.123
Cl 0.950 0.075 0.870
Cl 0.653 0.485 0.379
Cl 0.808 0.296 0.610
Cl 0.948 0.464 0.112
Cl 0.274 0.760 0.880
Cl 0.988 0.162 0.384
Cl 0.128 0.935 0.623
Cl 0.293 0.135 0.116
Cl 0.267 0.431 0.873
Cl 0.974 0.848 0.374
Cl 0.126 0.617 0.609
Cl 0.291 0.795 0.112
Cl 0.588 0.104 0.877
Cl 0.310 0.479 0.385
Cl 0.461 0.294 0.613
Cl 0.622 0.481 0.116
Cl 0.917 0.749 0.881
Cl 0.643 0.158 0.382
Cl 0.791 0.966 0.612
Cl 0.957 0.123 0.105
Mn has 6 Cl at 2.45–2.57 Å; Zn has 6 Cl at 2.36–2.56 Å; Cu has 6 Cl at 2.28–2.73 Å; Ni has 6 Cl at 2.36–2.46 Å.
Volume 21.00 Å³/atom. Energy +3.8 meV/atom.
By those neighbours, the Mn polyhedra share edges with one another and form isolated groups; the Zn polyhedra share edges with one another and form isolated groups and chains; the Cu polyhedra share edges with one another and form isolated groups; the Ni polyhedra share edges with one another and form isolated groups. All the bonds between cations and anions together form sheets.

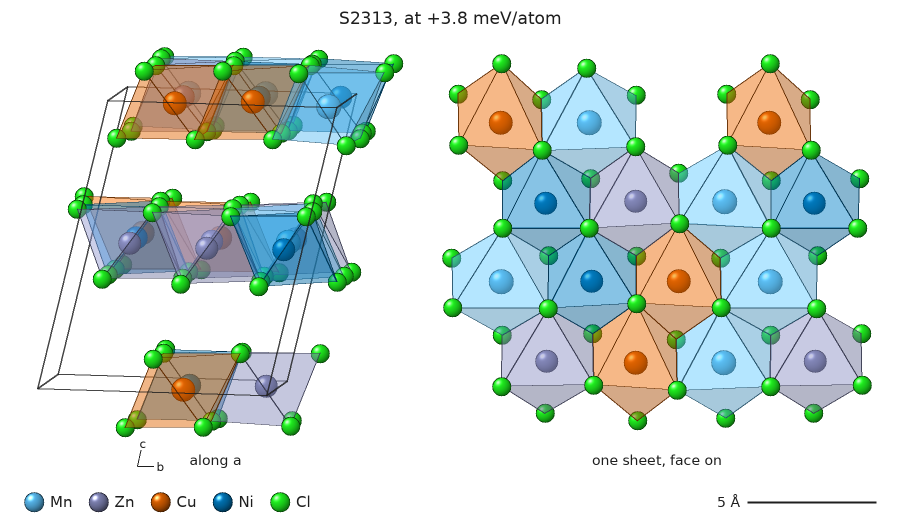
S2313, at +3.8 meV/atom, seen along a (left) and as one sheet, face on (right), with its conventional cell outlined. Polyhedra are drawn round Mn, Zn, Cu and Ni.

The lowest state's formation energy from the elements is -1.139 eV per atom. It lies at +16.9 meV/atom against the lowest mixture of the competing phases that were tried. At 0 K in this potential, Mn2Zn3Cu2Ni2Cl18 is unstable against decomposition into MnCl2, CuCl2, ZnCl2 and NiCl2. In this potential, at 100, 200, 300, 450 and 600 K Mn2Zn3Cu2Ni2Cl18 is unstable, and would split into CuCl2, MnCl2, NiCl2 and ZnCl2; at 750 K it is within 5 meV/atom of CuCl2, MnCl2, NiCl2 and ZnCl2, which is taken as too close to call; at 900 K it is within 5 meV/atom of CuCl, MnCl2, NiCl2, ZnCl2 and Cl2 gas, which is taken as too close to call.
